# The electronic properties of each polymorph of Cs3K4Hg9Au2Cl27

The nominal charges in Cs3K4Hg9Au2Cl27 are Cs +1, K +1, Hg +2, Au +1 and Cl -1. A search with a learned interatomic potential found its low states, of which a few were chosen to stand for the rest. The states were relaxed in DFT (VASP 6.6.1, r²SCAN+rVV10, PAW, a cutoff of 600 eV, no spin-orbit coupling and no U), keeping their symmetry. They were picked by the potential's energies, as the lowest states of the close polymorphs and of some unlike ones, with samples of the orderings, so some low states are left out. The relaxations used a coarser k-mesh than the final energies and bands. A structure is given by its space group, its conventional cell in Å and degrees, and one atom of each site, with its Wyckoff position and fractional coordinates. Wave vectors and meshes refer to the primitive cell that was calculated, which isn't always the one printed. An atom's neighbours are those within 1.2 times the distance of its nearest, with each distance scaled by the two atoms' covalent radii, and any within the sum of those radii.

The states, with their space group (at a looser tolerance than in the listed structures), their energy in meV per atom above the lowest in DFT and in the learned potential, their volume in Å³/atom, and their r²SCAN+rVV10 gap in eV:
F1-1 (one ordering of polymorph F1), P1: 0.0, 0.0, 28.82, 2.72 (4.90 in the hybrid)
F1-2 (an ordering of polymorph F1), P1: +0.1, 0.0, 28.84, 2.72 (4.90 in the hybrid)
S17 (an ordered state), P-1: +1.5, +2.3, 28.77, 2.70 (4.89 in the hybrid)
F1-4 (an ordering of polymorph F1), P1: +1.7, +1.6, 28.95, 2.71 (4.90 in the hybrid)
S2 (an ordered state), P1: +2.2, 0.0, 28.99, 2.63 (4.88 in the hybrid)
S5 (an ordered state), P1: +2.4, +0.6, 29.00, 2.66 (4.91 in the hybrid)
S7 (an ordered state), P1: +2.7, +1.1, 29.03, 2.54 (4.72 in the hybrid)
S4 (an ordered state of polymorph S2), P1: +2.9, +0.6, 28.97, 2.66 (4.94 in the hybrid)
S10 (an ordered state), P1: +3.4, +1.5, 29.03, 2.63 (4.87 in the hybrid)
S14 (an ordered state of polymorph S5), P1: +3.6, +1.9, 28.90, 2.65 (4.88 in the hybrid)
S21 (an ordered state), P1: +3.7, +2.5, 28.95, 2.64 (4.83 in the hybrid)
S20 (an ordered state of polymorph S7), P1: +4.1, +2.5, 28.98, 2.52 (4.69 in the hybrid)
S12 (an ordered state), P1: +4.3, +1.7, 29.00, 2.62 (4.83 in the hybrid)
S52 (an ordered state), P1: +4.9, +4.3, 28.65, 2.49 (4.66 in the hybrid)
S13 (an ordered state), P1: +5.2, +1.8, 29.24, 2.67 (5.00 in the hybrid)
F1-12 (an ordering of polymorph F1), P1: +5.6, +4.9, 29.14, 2.71 (4.90 in the hybrid)
S28 (an ordered state of polymorph S12), P1: +5.9, +3.2, 29.01, 2.61 (4.81 in the hybrid)
S87 (an ordered state), P1: +6.4, +5.5, 28.88, 2.63 (4.81 in the hybrid)
S29 (an ordered state of polymorph S2), P1: +6.6, +3.2, 29.25, 2.67 (4.91 in the hybrid)
S105 (an ordered state), P1: +6.8, +5.9, 28.90, 2.64 (4.87 in the hybrid)
S35 (an ordered state of polymorph S13), P1: +6.8, +3.4, 29.23, 2.68 (4.98 in the hybrid)
S53 (an ordered state of polymorph S69), P1: +7.1, +4.3, 29.19, 2.65 (4.87 in the hybrid)
S82 (an ordered state of polymorph S7), P1: +7.2, +5.4, 29.40, 2.59 (4.76 in the hybrid)
S69 (an ordered state), P1: +7.6, +4.9, 29.25, 2.70 (4.93 in the hybrid)
S127 (an ordered state of polymorph S21), P1: +8.2, +7.0, 28.91, 2.62 (4.83 in the hybrid)
S124 (an ordered state of polymorph S5), P1: +9.0, +6.7, 29.08, 2.66 (4.88 in the hybrid)
S172 (an ordered state), P1: +9.7, +8.4, 28.87, 2.60 (4.82 in the hybrid)
S130 (an ordered state of polymorph S12), P1: +10.0, +7.1, 28.95, 2.67 (4.87 in the hybrid)
S328 (an ordered state), P1: +17.1, +12.4, 29.15, 2.40 (4.64 in the hybrid)
F1-SQS (a special quasirandom structure of polymorph F1), P1: +27.4, +23.6, 29.43, 2.64 (4.85 in the hybrid)
The hybrid's share of exact exchange is 1/ε∞. For S2, S4, S13, S20, S29, S35, S52, S69, S87, S105, S127, S172, S328, S5, S14, S124, F1-12, F1-4, S53, S21, S7, S82, S10, S12, S28, S130 and S17 it was taken from another low structure's ε∞. Any other ordering takes its framework's.

The polymorphs in DFT, with the static energy of the lowest state calculated for each, in meV per atom above the lowest of all and then against the competing mixture:
F1: 0.0, +23.1
S17: +1.5, +24.6
S2: +2.2, +25.3
S5: +2.4, +25.4
S7: +2.7, +25.8
S10: +3.4, +26.5
S21: +3.7, +26.8
S12: +4.3, +27.4
S52: +4.9, +28.0
S13: +5.2, +28.3
S87: +6.4, +29.5
S105: +6.8, +29.9
S69: +7.1, +30.2
S172: +9.7, +32.8
S328: +17.1, +40.2
In static DFT Cs3K4Hg9Au2Cl27 lies 23.1 meV/atom above Au, KHgCl3, CsHg2Cl5, KHg5Cl11 and CsAuCl3, which are DFT's lowest mixture of the solids that the potential put in a mixture at any temperature. With the potential's free energies shifted by DFT, the lowest polymorph with DFT and its free energy above the products in meV per atom are F1 at +22.4 at 100 K, F1 at +20.8 at 300 K, F1 at +20.0 at 450 K, F1 at +19.0 at 600 K and F1 at +60.7 at 900 K. On that basis, at 100 K Cs3K4Hg9Au2Cl27 is unstable, and would split into Au, CsAuCl3, CsHg2Cl5, KHg5Cl11 and KHgCl3; at 300, 450 and 600 K it is unstable, and would split into Au, CsAuCl3, CsHgCl3, KHg5Cl11 and KHgCl3; at 900 K it is unstable, and would split into Au, CsAuCl3, CsHgCl3, KCl and HgCl2 gas.

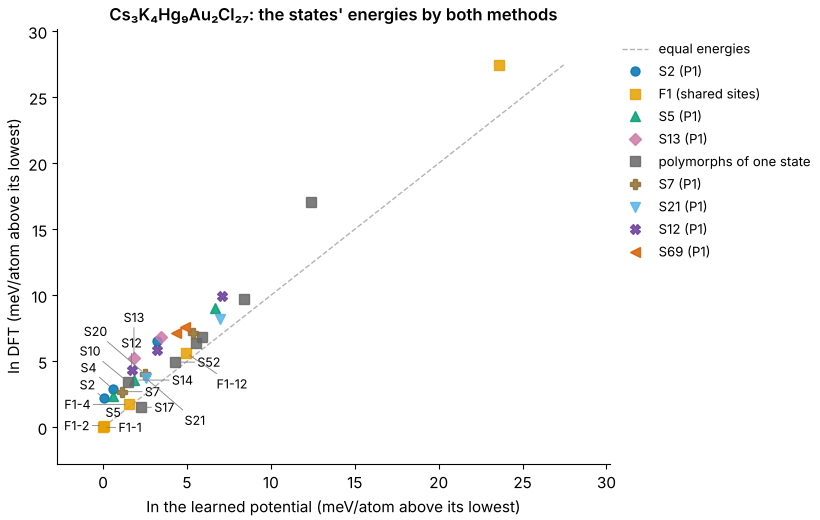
The static energies of the 30 states relaxed in r²SCAN+rVV10 against the learned potential's, by polymorph. Both put F1-1 lowest. After a common shift the two differ by 1.2 meV/atom, as a root mean square.

## Each polymorph's properties

Each polymorph has its own properties, averaged over its own orderings and no others. An ordering's share is the potential's, for all the orderings that it stands for, times the Boltzmann factor of what DFT changes in the energy of its cell. Where one ordering's DFT energy is rough, its polymorph keeps the potential's shares, and DFT moves no weight. An error of 1 meV per atom in a large cell is several kT, so DFT's shares can fall on one ordering by chance, and the average under the potential's own shares follows in brackets. The spread is that over the orderings. The polymorphs' properties are for static structures, with no thermal expansion and no shift of the gap by vibrations.

Polymorph F1 at 100 K: F1-1 70%, F1-2 30%. That is 1.7 effective orderings, and DFT moved 11% of the weight.
volume: 28.82 Å³/atom, spread 0.01 (28.83)
r²SCAN+rVV10 gap: 2.718 eV, spread 0.002 (2.718)
r²SCAN+rVV10 direct gap: 2.751 eV, spread 0.003 (2.750)
gap in the hybrid: 4.901 eV, spread 0.002 (4.901)
mean inverse hole mass: 0.14 per electron mass, spread 0.01 (0.14)
mean inverse electron mass: 1.78 per electron mass, spread 0.01 (1.78)
framework's ε∞: 3.27

Polymorph F1 at 200 K: F1-1 58%, F1-2 38%, F1-4 3.8%. That is 2.1 effective orderings, and DFT moved 6.6% of the weight.
volume: 28.83 Å³/atom, spread 0.03 (28.83)
r²SCAN+rVV10 gap: 2.718 eV, spread 0.003 (2.717)
r²SCAN+rVV10 direct gap: 2.750 eV, spread 0.004 (2.749)
gap in the hybrid: 4.901 eV, spread 0.002 (4.901)
mean inverse hole mass: 0.15 per electron mass, spread 0.03 (0.15)
mean inverse electron mass: 1.78 per electron mass, spread 0.01 (1.78)
framework's ε∞: 3.27

Polymorph F1 at 300 K: F1-1 51%, F1-2 38%, F1-4 10%. That is 2.4 effective orderings, and DFT moved 4.9% of the weight.
volume: 28.84 Å³/atom, spread 0.04 (28.85)
r²SCAN+rVV10 gap: 2.717 eV, spread 0.003 (2.717)
r²SCAN+rVV10 direct gap: 2.749 eV, spread 0.005 (2.748)
gap in the hybrid: 4.901 eV, spread 0.002 (4.900)
mean inverse hole mass: 0.15 per electron mass, spread 0.04 (0.16)
mean inverse electron mass: 1.79 per electron mass, spread 0.01 (1.79)
framework's ε∞: 3.27, over 89% of the weight

Polymorph F1 at 450 K: F1-1 43%, F1-2 35%, F1-4 21%. That is 2.8 effective orderings, and DFT moved 3.9% of the weight.
volume: 28.86 Å³/atom, spread 0.06 (28.86)
r²SCAN+rVV10 gap: 2.716 eV, spread 0.004 (2.716)
r²SCAN+rVV10 direct gap: 2.747 eV, spread 0.006 (2.747)
gap in the hybrid: 4.900 eV, spread 0.002 (4.900)
mean inverse hole mass: 0.17 per electron mass, spread 0.06 (0.17)
mean inverse electron mass: 1.79 per electron mass, spread 0.02 (1.79)
framework's ε∞: 3.27, over 78% of the weight

Polymorph F1 at 600 K: F1-1 36%, F1-2 31%, F1-4 28%, F1-12 4.1%. That is 3.2 effective orderings, and DFT moved 4.1% of the weight.
volume: 28.88 Å³/atom, spread 0.08 (28.89)
r²SCAN+rVV10 gap: 2.715 eV, spread 0.004 (2.715)
r²SCAN+rVV10 direct gap: 2.746 eV, spread 0.006 (2.746)
gap in the hybrid: 4.900 eV, spread 0.002 (4.900)
mean inverse hole mass: 0.18 per electron mass, spread 0.06 (0.19)
mean inverse electron mass: 1.79 per electron mass, spread 0.02 (1.80)
framework's ε∞: 3.27, over 68% of the weight

Polymorph F1 at 750 K: F1-4 32%, F1-1 31%, F1-2 28%, F1-12 9.4%. That is 3.5 effective orderings, and DFT moved 4.5% of the weight.
volume: 28.90 Å³/atom, spread 0.10 (28.91)
r²SCAN+rVV10 gap: 2.715 eV, spread 0.004 (2.714)
r²SCAN+rVV10 direct gap: 2.745 eV, spread 0.006 (2.745)
gap in the hybrid: 4.900 eV, spread 0.002 (4.900)
mean inverse hole mass: 0.20 per electron mass, spread 0.07 (0.20)
mean inverse electron mass: 1.80 per electron mass, spread 0.02 (1.80)
framework's ε∞: 3.27, over 58% of the weight

Polymorph F1 at 900 K: F1-4 34%, F1-1 26%, F1-2 24%, F1-12 16%. That is 3.8 effective orderings, and DFT moved 5.2% of the weight.
volume: 28.92 Å³/atom, spread 0.11 (28.93)
r²SCAN+rVV10 gap: 2.714 eV, spread 0.004 (2.714)
r²SCAN+rVV10 direct gap: 2.744 eV, spread 0.006 (2.744)
gap in the hybrid: 4.900 eV, spread 0.002 (4.900)
mean inverse hole mass: 0.21 per electron mass, spread 0.08 (0.22)
mean inverse electron mass: 1.80 per electron mass, spread 0.02 (1.81)
framework's ε∞: 3.27, over 50% of the weight

Polymorph F1 at 1050 K: F1-4 34%, F1-1 23%, F1-12 22%, F1-2 21%. That is 3.8 effective orderings, and DFT moved 5.6% of the weight.
volume: 28.94 Å³/atom, spread 0.12 (28.96)
r²SCAN+rVV10 gap: 2.714 eV, spread 0.004 (2.714)
r²SCAN+rVV10 direct gap: 2.744 eV, spread 0.006 (2.744)
gap in the hybrid: 4.900 eV, spread 0.002 (4.900)
mean inverse hole mass: 0.22 per electron mass, spread 0.08 (0.23)
mean inverse electron mass: 1.81 per electron mass, spread 0.02 (1.81)
framework's ε∞: 3.27, over 44% of the weight

Polymorph F1 at 1200 K: F1-4 33%, F1-12 29%, F1-1 20%, F1-2 18%. That is 3.8 effective orderings, and DFT moved 5.5% of the weight.
volume: 28.96 Å³/atom, spread 0.12 (28.97)
r²SCAN+rVV10 gap: 2.714 eV, spread 0.004 (2.713)
r²SCAN+rVV10 direct gap: 2.744 eV, spread 0.006 (2.743)
gap in the hybrid: 4.900 eV, spread 0.002 (4.900)
mean inverse hole mass: 0.23 per electron mass, spread 0.08 (0.24)
mean inverse electron mass: 1.81 per electron mass, spread 0.02 (1.81)
framework's ε∞: 3.27, over 38% of the weight

Polymorph F1 at 1500 K: F1-12 39%, F1-4 31%, F1-1 16%, F1-2 15%. That is 3.4 effective orderings, and DFT moved 5.0% of the weight.
volume: 28.99 Å³/atom, spread 0.13 (29.00)
r²SCAN+rVV10 gap: 2.713 eV, spread 0.003 (2.713)
r²SCAN+rVV10 direct gap: 2.743 eV, spread 0.005 (2.743)
gap in the hybrid: 4.900 eV, spread 0.002 (4.901)
mean inverse hole mass: 0.25 per electron mass, spread 0.08 (0.26)
mean inverse electron mass: 1.81 per electron mass, spread 0.02 (1.81)
framework's ε∞: 3.27, over 30% of the weight

Polymorph F1 at 1800 K: F1-12 47%, F1-4 28%, F1-1 13%, F1-2 12%. That is 3.0 effective orderings, and DFT moved 4.2% of the weight.
volume: 29.01 Å³/atom, spread 0.13 (29.02)
r²SCAN+rVV10 gap: 2.713 eV, spread 0.003 (2.713)
r²SCAN+rVV10 direct gap: 2.743 eV, spread 0.005 (2.743)
gap in the hybrid: 4.901 eV, spread 0.002 (4.901)
mean inverse hole mass: 0.26 per electron mass, spread 0.07 (0.27)
mean inverse electron mass: 1.82 per electron mass, spread 0.02 (1.82)
framework's ε∞: 3.27, over 25% of the weight

Polymorph S17, which is taken as one ordered structure:
volume: 28.77 Å³/atom
r²SCAN+rVV10 gap: 2.699 eV
r²SCAN+rVV10 direct gap: 2.706 eV
gap in the hybrid: 4.894 eV
mean inverse hole mass: 0.33 per electron mass
mean inverse electron mass: 1.83 per electron mass

Polymorph S2 at 100 K, from its state S2 alone, its lowest in free energy:
volume: 28.99 Å³/atom
r²SCAN+rVV10 gap: 2.631 eV
r²SCAN+rVV10 direct gap: 2.695 eV
gap in the hybrid: 4.878 eV
mean inverse hole mass: 0.19 per electron mass
mean inverse electron mass: 1.68 per electron mass

Polymorph S2 at 200 K, from its state S2 alone, its lowest in free energy:
volume: 28.99 Å³/atom
r²SCAN+rVV10 gap: 2.631 eV
r²SCAN+rVV10 direct gap: 2.695 eV
gap in the hybrid: 4.878 eV
mean inverse hole mass: 0.19 per electron mass
mean inverse electron mass: 1.68 per electron mass

Polymorph S2 at 300 K, from its state S2 alone, its lowest in free energy:
volume: 28.99 Å³/atom
r²SCAN+rVV10 gap: 2.631 eV
r²SCAN+rVV10 direct gap: 2.695 eV
gap in the hybrid: 4.878 eV
mean inverse hole mass: 0.19 per electron mass
mean inverse electron mass: 1.68 per electron mass

Polymorph S2 at 450 K, from its state S2 alone, its lowest in free energy:
volume: 28.99 Å³/atom
r²SCAN+rVV10 gap: 2.631 eV
r²SCAN+rVV10 direct gap: 2.695 eV
gap in the hybrid: 4.878 eV
mean inverse hole mass: 0.19 per electron mass
mean inverse electron mass: 1.68 per electron mass

Polymorph S2 at 600 K, from its state S2 alone, its lowest in free energy:
volume: 28.99 Å³/atom
r²SCAN+rVV10 gap: 2.631 eV
r²SCAN+rVV10 direct gap: 2.695 eV
gap in the hybrid: 4.878 eV
mean inverse hole mass: 0.19 per electron mass
mean inverse electron mass: 1.68 per electron mass

Polymorph S2 at 750 K, from its state S2 alone, its lowest in free energy:
volume: 28.99 Å³/atom
r²SCAN+rVV10 gap: 2.631 eV
r²SCAN+rVV10 direct gap: 2.695 eV
gap in the hybrid: 4.878 eV
mean inverse hole mass: 0.19 per electron mass
mean inverse electron mass: 1.68 per electron mass

Polymorph S2 at 900 K, from its state S2 alone, its lowest in free energy:
volume: 28.99 Å³/atom
r²SCAN+rVV10 gap: 2.631 eV
r²SCAN+rVV10 direct gap: 2.695 eV
gap in the hybrid: 4.878 eV
mean inverse hole mass: 0.19 per electron mass
mean inverse electron mass: 1.68 per electron mass

Polymorph S2 at 1050 K, from its state S2 alone, its lowest in free energy:
volume: 28.99 Å³/atom
r²SCAN+rVV10 gap: 2.631 eV
r²SCAN+rVV10 direct gap: 2.695 eV
gap in the hybrid: 4.878 eV
mean inverse hole mass: 0.19 per electron mass
mean inverse electron mass: 1.68 per electron mass

Polymorph S2 at 1200 K, from its state S29 alone, its lowest in free energy:
volume: 29.25 Å³/atom
r²SCAN+rVV10 gap: 2.670 eV
r²SCAN+rVV10 direct gap: 2.740 eV
gap in the hybrid: 4.914 eV
mean inverse hole mass: 0.22 per electron mass
mean inverse electron mass: 1.73 per electron mass

Polymorph S2 at 1500 K, from its state S29 alone, its lowest in free energy:
volume: 29.25 Å³/atom
r²SCAN+rVV10 gap: 2.670 eV
r²SCAN+rVV10 direct gap: 2.740 eV
gap in the hybrid: 4.914 eV
mean inverse hole mass: 0.22 per electron mass
mean inverse electron mass: 1.73 per electron mass

Polymorph S2 at 1800 K, from its state S29 alone, its lowest in free energy:
volume: 29.25 Å³/atom
r²SCAN+rVV10 gap: 2.670 eV
r²SCAN+rVV10 direct gap: 2.740 eV
gap in the hybrid: 4.914 eV
mean inverse hole mass: 0.22 per electron mass
mean inverse electron mass: 1.73 per electron mass

Polymorph S5 at 100 K, from its state S5 alone, its lowest in free energy:
volume: 29.00 Å³/atom
r²SCAN+rVV10 gap: 2.658 eV
r²SCAN+rVV10 direct gap: 2.717 eV
gap in the hybrid: 4.906 eV
mean inverse hole mass: 0.20 per electron mass
mean inverse electron mass: 1.74 per electron mass

Polymorph S5 at 200 K, from its state S5 alone, its lowest in free energy:
volume: 29.00 Å³/atom
r²SCAN+rVV10 gap: 2.658 eV
r²SCAN+rVV10 direct gap: 2.717 eV
gap in the hybrid: 4.906 eV
mean inverse hole mass: 0.20 per electron mass
mean inverse electron mass: 1.74 per electron mass

Polymorph S5 at 300 K, from its state S5 alone, its lowest in free energy:
volume: 29.00 Å³/atom
r²SCAN+rVV10 gap: 2.658 eV
r²SCAN+rVV10 direct gap: 2.717 eV
gap in the hybrid: 4.906 eV
mean inverse hole mass: 0.20 per electron mass
mean inverse electron mass: 1.74 per electron mass

Polymorph S5 at 450 K, from its state S5 alone, its lowest in free energy:
volume: 29.00 Å³/atom
r²SCAN+rVV10 gap: 2.658 eV
r²SCAN+rVV10 direct gap: 2.717 eV
gap in the hybrid: 4.906 eV
mean inverse hole mass: 0.20 per electron mass
mean inverse electron mass: 1.74 per electron mass

Polymorph S5 at 600 K, from its state S14 alone, its lowest in free energy:
volume: 28.90 Å³/atom
r²SCAN+rVV10 gap: 2.646 eV
r²SCAN+rVV10 direct gap: 2.727 eV
gap in the hybrid: 4.881 eV
mean inverse hole mass: 0.22 per electron mass
mean inverse electron mass: 1.81 per electron mass

Polymorph S5 at 750 K, from its state S14 alone, its lowest in free energy:
volume: 28.90 Å³/atom
r²SCAN+rVV10 gap: 2.646 eV
r²SCAN+rVV10 direct gap: 2.727 eV
gap in the hybrid: 4.881 eV
mean inverse hole mass: 0.22 per electron mass
mean inverse electron mass: 1.81 per electron mass

Polymorph S5 at 900 K, from its state S124 alone, its lowest in free energy:
volume: 29.08 Å³/atom
r²SCAN+rVV10 gap: 2.659 eV
r²SCAN+rVV10 direct gap: 2.778 eV
gap in the hybrid: 4.881 eV
mean inverse hole mass: 0.33 per electron mass
mean inverse electron mass: 1.85 per electron mass

Polymorph S5 at 1050 K, from its state S124 alone, its lowest in free energy:
volume: 29.08 Å³/atom
r²SCAN+rVV10 gap: 2.659 eV
r²SCAN+rVV10 direct gap: 2.778 eV
gap in the hybrid: 4.881 eV
mean inverse hole mass: 0.33 per electron mass
mean inverse electron mass: 1.85 per electron mass

Polymorph S5 at 1200 K, from its state S124 alone, its lowest in free energy:
volume: 29.08 Å³/atom
r²SCAN+rVV10 gap: 2.659 eV
r²SCAN+rVV10 direct gap: 2.778 eV
gap in the hybrid: 4.881 eV
mean inverse hole mass: 0.33 per electron mass
mean inverse electron mass: 1.85 per electron mass

Polymorph S5 at 1500 K, from its state S124 alone, its lowest in free energy:
volume: 29.08 Å³/atom
r²SCAN+rVV10 gap: 2.659 eV
r²SCAN+rVV10 direct gap: 2.778 eV
gap in the hybrid: 4.881 eV
mean inverse hole mass: 0.33 per electron mass
mean inverse electron mass: 1.85 per electron mass

Polymorph S5 at 1800 K, from its state S124 alone, its lowest in free energy:
volume: 29.08 Å³/atom
r²SCAN+rVV10 gap: 2.659 eV
r²SCAN+rVV10 direct gap: 2.778 eV
gap in the hybrid: 4.881 eV
mean inverse hole mass: 0.33 per electron mass
mean inverse electron mass: 1.85 per electron mass

Polymorph S7 at 100 K, from its state S7 alone, its lowest in free energy:
volume: 29.03 Å³/atom
r²SCAN+rVV10 gap: 2.543 eV
r²SCAN+rVV10 direct gap: 2.577 eV
gap in the hybrid: 4.719 eV
mean inverse hole mass: 0.20 per electron mass
mean inverse electron mass: 1.62 per electron mass

Polymorph S7 at 200 K, from its state S7 alone, its lowest in free energy:
volume: 29.03 Å³/atom
r²SCAN+rVV10 gap: 2.543 eV
r²SCAN+rVV10 direct gap: 2.577 eV
gap in the hybrid: 4.719 eV
mean inverse hole mass: 0.20 per electron mass
mean inverse electron mass: 1.62 per electron mass

Polymorph S7 at 300 K, from its state S7 alone, its lowest in free energy:
volume: 29.03 Å³/atom
r²SCAN+rVV10 gap: 2.543 eV
r²SCAN+rVV10 direct gap: 2.577 eV
gap in the hybrid: 4.719 eV
mean inverse hole mass: 0.20 per electron mass
mean inverse electron mass: 1.62 per electron mass

Polymorph S7 at 450 K, from its state S7 alone, its lowest in free energy:
volume: 29.03 Å³/atom
r²SCAN+rVV10 gap: 2.543 eV
r²SCAN+rVV10 direct gap: 2.577 eV
gap in the hybrid: 4.719 eV
mean inverse hole mass: 0.20 per electron mass
mean inverse electron mass: 1.62 per electron mass

Polymorph S7 at 600 K, from its state S7 alone, its lowest in free energy:
volume: 29.03 Å³/atom
r²SCAN+rVV10 gap: 2.543 eV
r²SCAN+rVV10 direct gap: 2.577 eV
gap in the hybrid: 4.719 eV
mean inverse hole mass: 0.20 per electron mass
mean inverse electron mass: 1.62 per electron mass

Polymorph S7 at 750 K, from its state S7 alone, its lowest in free energy:
volume: 29.03 Å³/atom
r²SCAN+rVV10 gap: 2.543 eV
r²SCAN+rVV10 direct gap: 2.577 eV
gap in the hybrid: 4.719 eV
mean inverse hole mass: 0.20 per electron mass
mean inverse electron mass: 1.62 per electron mass

Polymorph S7 at 900 K, from its state S7 alone, its lowest in free energy:
volume: 29.03 Å³/atom
r²SCAN+rVV10 gap: 2.543 eV
r²SCAN+rVV10 direct gap: 2.577 eV
gap in the hybrid: 4.719 eV
mean inverse hole mass: 0.20 per electron mass
mean inverse electron mass: 1.62 per electron mass

Polymorph S7 at 1050 K, from its state S82 alone, its lowest in free energy:
volume: 29.40 Å³/atom
r²SCAN+rVV10 gap: 2.592 eV
r²SCAN+rVV10 direct gap: 2.655 eV
gap in the hybrid: 4.765 eV
mean inverse hole mass: 0.27 per electron mass
mean inverse electron mass: 1.67 per electron mass

Polymorph S7 at 1200 K, from its state S82 alone, its lowest in free energy:
volume: 29.40 Å³/atom
r²SCAN+rVV10 gap: 2.592 eV
r²SCAN+rVV10 direct gap: 2.655 eV
gap in the hybrid: 4.765 eV
mean inverse hole mass: 0.27 per electron mass
mean inverse electron mass: 1.67 per electron mass

Polymorph S7 at 1500 K, from its state S82 alone, its lowest in free energy:
volume: 29.40 Å³/atom
r²SCAN+rVV10 gap: 2.592 eV
r²SCAN+rVV10 direct gap: 2.655 eV
gap in the hybrid: 4.765 eV
mean inverse hole mass: 0.27 per electron mass
mean inverse electron mass: 1.67 per electron mass

Polymorph S7 at 1800 K, from its state S82 alone, its lowest in free energy:
volume: 29.40 Å³/atom
r²SCAN+rVV10 gap: 2.592 eV
r²SCAN+rVV10 direct gap: 2.655 eV
gap in the hybrid: 4.765 eV
mean inverse hole mass: 0.27 per electron mass
mean inverse electron mass: 1.67 per electron mass

Polymorph S10, which is taken as one ordered structure:
volume: 29.03 Å³/atom
r²SCAN+rVV10 gap: 2.630 eV
r²SCAN+rVV10 direct gap: 2.693 eV
gap in the hybrid: 4.875 eV
mean inverse hole mass: 0.20 per electron mass
mean inverse electron mass: 1.74 per electron mass

Polymorph S21 at 100 K, from its state S21 alone, its lowest in free energy:
volume: 28.95 Å³/atom
r²SCAN+rVV10 gap: 2.640 eV
r²SCAN+rVV10 direct gap: 2.672 eV
gap in the hybrid: 4.833 eV
mean inverse hole mass: 0.13 per electron mass
mean inverse electron mass: 1.73 per electron mass

Polymorph S21 at 200 K, from its state S21 alone, its lowest in free energy:
volume: 28.95 Å³/atom
r²SCAN+rVV10 gap: 2.640 eV
r²SCAN+rVV10 direct gap: 2.672 eV
gap in the hybrid: 4.833 eV
mean inverse hole mass: 0.13 per electron mass
mean inverse electron mass: 1.73 per electron mass

Polymorph S21 at 300 K, from its state S21 alone, its lowest in free energy:
volume: 28.95 Å³/atom
r²SCAN+rVV10 gap: 2.640 eV
r²SCAN+rVV10 direct gap: 2.672 eV
gap in the hybrid: 4.833 eV
mean inverse hole mass: 0.13 per electron mass
mean inverse electron mass: 1.73 per electron mass

Polymorph S21 at 450 K, from its state S21 alone, its lowest in free energy:
volume: 28.95 Å³/atom
r²SCAN+rVV10 gap: 2.640 eV
r²SCAN+rVV10 direct gap: 2.672 eV
gap in the hybrid: 4.833 eV
mean inverse hole mass: 0.13 per electron mass
mean inverse electron mass: 1.73 per electron mass

Polymorph S21 at 600 K, from its state S21 alone, its lowest in free energy:
volume: 28.95 Å³/atom
r²SCAN+rVV10 gap: 2.640 eV
r²SCAN+rVV10 direct gap: 2.672 eV
gap in the hybrid: 4.833 eV
mean inverse hole mass: 0.13 per electron mass
mean inverse electron mass: 1.73 per electron mass

Polymorph S21 at 750 K, from its state S21 alone, its lowest in free energy:
volume: 28.95 Å³/atom
r²SCAN+rVV10 gap: 2.640 eV
r²SCAN+rVV10 direct gap: 2.672 eV
gap in the hybrid: 4.833 eV
mean inverse hole mass: 0.13 per electron mass
mean inverse electron mass: 1.73 per electron mass

Polymorph S21 at 900 K, from its state S21 alone, its lowest in free energy:
volume: 28.95 Å³/atom
r²SCAN+rVV10 gap: 2.640 eV
r²SCAN+rVV10 direct gap: 2.672 eV
gap in the hybrid: 4.833 eV
mean inverse hole mass: 0.13 per electron mass
mean inverse electron mass: 1.73 per electron mass

Polymorph S21 at 1050 K, from its state S21 alone, its lowest in free energy:
volume: 28.95 Å³/atom
r²SCAN+rVV10 gap: 2.640 eV
r²SCAN+rVV10 direct gap: 2.672 eV
gap in the hybrid: 4.833 eV
mean inverse hole mass: 0.13 per electron mass
mean inverse electron mass: 1.73 per electron mass

Polymorph S21 at 1200 K, from its state S21 alone, its lowest in free energy:
volume: 28.95 Å³/atom
r²SCAN+rVV10 gap: 2.640 eV
r²SCAN+rVV10 direct gap: 2.672 eV
gap in the hybrid: 4.833 eV
mean inverse hole mass: 0.13 per electron mass
mean inverse electron mass: 1.73 per electron mass

Polymorph S21 at 1500 K, from its state S127 alone, its lowest in free energy:
volume: 28.91 Å³/atom
r²SCAN+rVV10 gap: 2.623 eV
r²SCAN+rVV10 direct gap: 2.699 eV
gap in the hybrid: 4.827 eV
mean inverse hole mass: 0.24 per electron mass
mean inverse electron mass: 1.75 per electron mass

Polymorph S21 at 1800 K, from its state S127 alone, its lowest in free energy:
volume: 28.91 Å³/atom
r²SCAN+rVV10 gap: 2.623 eV
r²SCAN+rVV10 direct gap: 2.699 eV
gap in the hybrid: 4.827 eV
mean inverse hole mass: 0.24 per electron mass
mean inverse electron mass: 1.75 per electron mass

Polymorph S12 at 100 K, from its state S12 alone, its lowest in free energy:
volume: 29.00 Å³/atom
r²SCAN+rVV10 gap: 2.619 eV
r²SCAN+rVV10 direct gap: 2.686 eV
gap in the hybrid: 4.826 eV
mean inverse hole mass: 0.11 per electron mass
mean inverse electron mass: 1.72 per electron mass

Polymorph S12 at 200 K, from its state S12 alone, its lowest in free energy:
volume: 29.00 Å³/atom
r²SCAN+rVV10 gap: 2.619 eV
r²SCAN+rVV10 direct gap: 2.686 eV
gap in the hybrid: 4.826 eV
mean inverse hole mass: 0.11 per electron mass
mean inverse electron mass: 1.72 per electron mass

Polymorph S12 at 300 K, from its state S12 alone, its lowest in free energy:
volume: 29.00 Å³/atom
r²SCAN+rVV10 gap: 2.619 eV
r²SCAN+rVV10 direct gap: 2.686 eV
gap in the hybrid: 4.826 eV
mean inverse hole mass: 0.11 per electron mass
mean inverse electron mass: 1.72 per electron mass

Polymorph S12 at 450 K, from its state S12 alone, its lowest in free energy:
volume: 29.00 Å³/atom
r²SCAN+rVV10 gap: 2.619 eV
r²SCAN+rVV10 direct gap: 2.686 eV
gap in the hybrid: 4.826 eV
mean inverse hole mass: 0.11 per electron mass
mean inverse electron mass: 1.72 per electron mass

Polymorph S12 at 600 K, from its state S12 alone, its lowest in free energy:
volume: 29.00 Å³/atom
r²SCAN+rVV10 gap: 2.619 eV
r²SCAN+rVV10 direct gap: 2.686 eV
gap in the hybrid: 4.826 eV
mean inverse hole mass: 0.11 per electron mass
mean inverse electron mass: 1.72 per electron mass

Polymorph S12 at 750 K, from its state S28 alone, its lowest in free energy:
volume: 29.01 Å³/atom
r²SCAN+rVV10 gap: 2.608 eV
r²SCAN+rVV10 direct gap: 2.694 eV
gap in the hybrid: 4.815 eV
mean inverse hole mass: 0.16 per electron mass
mean inverse electron mass: 1.77 per electron mass

Polymorph S12 at 900 K, from its state S28 alone, its lowest in free energy:
volume: 29.01 Å³/atom
r²SCAN+rVV10 gap: 2.608 eV
r²SCAN+rVV10 direct gap: 2.694 eV
gap in the hybrid: 4.815 eV
mean inverse hole mass: 0.16 per electron mass
mean inverse electron mass: 1.77 per electron mass

Polymorph S12 at 1050 K, from its state S130 alone, its lowest in free energy:
volume: 28.95 Å³/atom
r²SCAN+rVV10 gap: 2.666 eV
r²SCAN+rVV10 direct gap: 2.756 eV
gap in the hybrid: 4.866 eV
mean inverse hole mass: 0.16 per electron mass
mean inverse electron mass: 1.84 per electron mass

Polymorph S12 at 1200 K, from its state S130 alone, its lowest in free energy:
volume: 28.95 Å³/atom
r²SCAN+rVV10 gap: 2.666 eV
r²SCAN+rVV10 direct gap: 2.756 eV
gap in the hybrid: 4.866 eV
mean inverse hole mass: 0.16 per electron mass
mean inverse electron mass: 1.84 per electron mass

Polymorph S12 at 1500 K, from its state S130 alone, its lowest in free energy:
volume: 28.95 Å³/atom
r²SCAN+rVV10 gap: 2.666 eV
r²SCAN+rVV10 direct gap: 2.756 eV
gap in the hybrid: 4.866 eV
mean inverse hole mass: 0.16 per electron mass
mean inverse electron mass: 1.84 per electron mass

Polymorph S12 at 1800 K, from its state S130 alone, its lowest in free energy:
volume: 28.95 Å³/atom
r²SCAN+rVV10 gap: 2.666 eV
r²SCAN+rVV10 direct gap: 2.756 eV
gap in the hybrid: 4.866 eV
mean inverse hole mass: 0.16 per electron mass
mean inverse electron mass: 1.84 per electron mass

Polymorph S52, which is taken as one ordered structure:
volume: 28.65 Å³/atom
r²SCAN+rVV10 gap: 2.491 eV
r²SCAN+rVV10 direct gap: 2.538 eV
gap in the hybrid: 4.660 eV
mean inverse hole mass: 0.18 per electron mass
mean inverse electron mass: 1.82 per electron mass

Polymorph S13 at 100 K, from its state S13 alone, its lowest in free energy:
volume: 29.24 Å³/atom
r²SCAN+rVV10 gap: 2.668 eV
r²SCAN+rVV10 direct gap: 2.717 eV
gap in the hybrid: 5.003 eV
mean inverse hole mass: 0.10 per electron mass
mean inverse electron mass: 1.68 per electron mass

Polymorph S13 at 200 K, from its state S13 alone, its lowest in free energy:
volume: 29.24 Å³/atom
r²SCAN+rVV10 gap: 2.668 eV
r²SCAN+rVV10 direct gap: 2.717 eV
gap in the hybrid: 5.003 eV
mean inverse hole mass: 0.10 per electron mass
mean inverse electron mass: 1.68 per electron mass

Polymorph S13 at 300 K, from its state S13 alone, its lowest in free energy:
volume: 29.24 Å³/atom
r²SCAN+rVV10 gap: 2.668 eV
r²SCAN+rVV10 direct gap: 2.717 eV
gap in the hybrid: 5.003 eV
mean inverse hole mass: 0.10 per electron mass
mean inverse electron mass: 1.68 per electron mass

Polymorph S13 at 450 K, from its state S13 alone, its lowest in free energy:
volume: 29.24 Å³/atom
r²SCAN+rVV10 gap: 2.668 eV
r²SCAN+rVV10 direct gap: 2.717 eV
gap in the hybrid: 5.003 eV
mean inverse hole mass: 0.10 per electron mass
mean inverse electron mass: 1.68 per electron mass

Polymorph S13 at 600 K, from its state S13 alone, its lowest in free energy:
volume: 29.24 Å³/atom
r²SCAN+rVV10 gap: 2.668 eV
r²SCAN+rVV10 direct gap: 2.717 eV
gap in the hybrid: 5.003 eV
mean inverse hole mass: 0.10 per electron mass
mean inverse electron mass: 1.68 per electron mass

Polymorph S13 at 750 K, from its state S13 alone, its lowest in free energy:
volume: 29.24 Å³/atom
r²SCAN+rVV10 gap: 2.668 eV
r²SCAN+rVV10 direct gap: 2.717 eV
gap in the hybrid: 5.003 eV
mean inverse hole mass: 0.10 per electron mass
mean inverse electron mass: 1.68 per electron mass

Polymorph S13 at 900 K, from its state S13 alone, its lowest in free energy:
volume: 29.24 Å³/atom
r²SCAN+rVV10 gap: 2.668 eV
r²SCAN+rVV10 direct gap: 2.717 eV
gap in the hybrid: 5.003 eV
mean inverse hole mass: 0.10 per electron mass
mean inverse electron mass: 1.68 per electron mass

Polymorph S13 at 1050 K, from its state S13 alone, its lowest in free energy:
volume: 29.24 Å³/atom
r²SCAN+rVV10 gap: 2.668 eV
r²SCAN+rVV10 direct gap: 2.717 eV
gap in the hybrid: 5.003 eV
mean inverse hole mass: 0.10 per electron mass
mean inverse electron mass: 1.68 per electron mass

Polymorph S13 at 1200 K, from its state S35 alone, its lowest in free energy:
volume: 29.23 Å³/atom
r²SCAN+rVV10 gap: 2.683 eV
r²SCAN+rVV10 direct gap: 2.737 eV
gap in the hybrid: 4.977 eV
mean inverse hole mass: 0.13 per electron mass
mean inverse electron mass: 1.78 per electron mass

Polymorph S13 at 1500 K, from its state S35 alone, its lowest in free energy:
volume: 29.23 Å³/atom
r²SCAN+rVV10 gap: 2.683 eV
r²SCAN+rVV10 direct gap: 2.737 eV
gap in the hybrid: 4.977 eV
mean inverse hole mass: 0.13 per electron mass
mean inverse electron mass: 1.78 per electron mass

Polymorph S13 at 1800 K, from its state S35 alone, its lowest in free energy:
volume: 29.23 Å³/atom
r²SCAN+rVV10 gap: 2.683 eV
r²SCAN+rVV10 direct gap: 2.737 eV
gap in the hybrid: 4.977 eV
mean inverse hole mass: 0.13 per electron mass
mean inverse electron mass: 1.78 per electron mass

Polymorph S87, which is taken as one ordered structure:
volume: 28.88 Å³/atom
r²SCAN+rVV10 gap: 2.627 eV
r²SCAN+rVV10 direct gap: 2.698 eV
gap in the hybrid: 4.808 eV
mean inverse hole mass: 0.30 per electron mass
mean inverse electron mass: 1.71 per electron mass

Polymorph S105, which is taken as one ordered structure:
volume: 28.90 Å³/atom
r²SCAN+rVV10 gap: 2.643 eV
r²SCAN+rVV10 direct gap: 2.713 eV
gap in the hybrid: 4.874 eV
mean inverse hole mass: 0.23 per electron mass
mean inverse electron mass: 1.84 per electron mass

Polymorph S69 at 100 K, from its state S53 alone, its lowest in free energy:
volume: 29.19 Å³/atom
r²SCAN+rVV10 gap: 2.654 eV
r²SCAN+rVV10 direct gap: 2.686 eV
gap in the hybrid: 4.867 eV
mean inverse hole mass: 0.16 per electron mass
mean inverse electron mass: 1.75 per electron mass

Polymorph S69 at 200 K, from its state S69 alone, its lowest in free energy:
volume: 29.25 Å³/atom
r²SCAN+rVV10 gap: 2.701 eV
r²SCAN+rVV10 direct gap: 2.738 eV
gap in the hybrid: 4.931 eV
mean inverse hole mass: 0.17 per electron mass
mean inverse electron mass: 1.76 per electron mass

Polymorph S69 at 300 K, from its state S69 alone, its lowest in free energy:
volume: 29.25 Å³/atom
r²SCAN+rVV10 gap: 2.701 eV
r²SCAN+rVV10 direct gap: 2.738 eV
gap in the hybrid: 4.931 eV
mean inverse hole mass: 0.17 per electron mass
mean inverse electron mass: 1.76 per electron mass

Polymorph S69 at 450 K, from its state S69 alone, its lowest in free energy:
volume: 29.25 Å³/atom
r²SCAN+rVV10 gap: 2.701 eV
r²SCAN+rVV10 direct gap: 2.738 eV
gap in the hybrid: 4.931 eV
mean inverse hole mass: 0.17 per electron mass
mean inverse electron mass: 1.76 per electron mass

Polymorph S69 at 600 K, from its state S69 alone, its lowest in free energy:
volume: 29.25 Å³/atom
r²SCAN+rVV10 gap: 2.701 eV
r²SCAN+rVV10 direct gap: 2.738 eV
gap in the hybrid: 4.931 eV
mean inverse hole mass: 0.17 per electron mass
mean inverse electron mass: 1.76 per electron mass

Polymorph S69 at 750 K, from its state S69 alone, its lowest in free energy:
volume: 29.25 Å³/atom
r²SCAN+rVV10 gap: 2.701 eV
r²SCAN+rVV10 direct gap: 2.738 eV
gap in the hybrid: 4.931 eV
mean inverse hole mass: 0.17 per electron mass
mean inverse electron mass: 1.76 per electron mass

Polymorph S69 at 900 K, from its state S69 alone, its lowest in free energy:
volume: 29.25 Å³/atom
r²SCAN+rVV10 gap: 2.701 eV
r²SCAN+rVV10 direct gap: 2.738 eV
gap in the hybrid: 4.931 eV
mean inverse hole mass: 0.17 per electron mass
mean inverse electron mass: 1.76 per electron mass

Polymorph S69 at 1050 K, from its state S69 alone, its lowest in free energy:
volume: 29.25 Å³/atom
r²SCAN+rVV10 gap: 2.701 eV
r²SCAN+rVV10 direct gap: 2.738 eV
gap in the hybrid: 4.931 eV
mean inverse hole mass: 0.17 per electron mass
mean inverse electron mass: 1.76 per electron mass

Polymorph S69 at 1200 K, from its state S69 alone, its lowest in free energy:
volume: 29.25 Å³/atom
r²SCAN+rVV10 gap: 2.701 eV
r²SCAN+rVV10 direct gap: 2.738 eV
gap in the hybrid: 4.931 eV
mean inverse hole mass: 0.17 per electron mass
mean inverse electron mass: 1.76 per electron mass

Polymorph S69 at 1500 K, from its state S69 alone, its lowest in free energy:
volume: 29.25 Å³/atom
r²SCAN+rVV10 gap: 2.701 eV
r²SCAN+rVV10 direct gap: 2.738 eV
gap in the hybrid: 4.931 eV
mean inverse hole mass: 0.17 per electron mass
mean inverse electron mass: 1.76 per electron mass

Polymorph S69 at 1800 K, from its state S69 alone, its lowest in free energy:
volume: 29.25 Å³/atom
r²SCAN+rVV10 gap: 2.701 eV
r²SCAN+rVV10 direct gap: 2.738 eV
gap in the hybrid: 4.931 eV
mean inverse hole mass: 0.17 per electron mass
mean inverse electron mass: 1.76 per electron mass

Polymorph S172, which is taken as one ordered structure:
volume: 28.87 Å³/atom
r²SCAN+rVV10 gap: 2.596 eV
r²SCAN+rVV10 direct gap: 2.720 eV
gap in the hybrid: 4.819 eV
mean inverse hole mass: 0.31 per electron mass
mean inverse electron mass: 1.78 per electron mass

Polymorph S328, which is taken as one ordered structure:
volume: 29.15 Å³/atom
r²SCAN+rVV10 gap: 2.397 eV
r²SCAN+rVV10 direct gap: 2.442 eV
gap in the hybrid: 4.637 eV
mean inverse hole mass: 0.08 per electron mass
mean inverse electron mass: 1.65 per electron mass

The average r²SCAN+rVV10 gap of polymorph F1 at 300 K, as each ordering's share times its value:
F1-1: 0.5114 × 2.720 = 1.3909
F1-2: 0.3833 × 2.715 = 1.0407
F1-4: 0.1047 × 2.710 = 0.2837
F1-12: 0.0006 × 2.712 = 0.0016
The sum is 2.7170 over shares of 1.0000, which gives 2.717 eV.

The average r²SCAN+rVV10 gap of polymorph F1 at 900 K, as each ordering's share times its value:
F1-4: 0.3375 × 2.710 = 0.9147
F1-1: 0.2641 × 2.720 = 0.7183
F1-2: 0.2399 × 2.715 = 0.6514
F1-12: 0.1584 × 2.712 = 0.4296
The sum is 2.7139 over shares of 0.9999, which gives 2.714 eV.

The mean density of states of polymorph F1 at 300 K, per eV and atom, every 0.2 eV from -8 eV, with each ordering's valence top or Fermi level at 0:
0.00 0.00 0.00 0.00 0.00 0.00 0.19 0.63 1.03 1.22 0.97 1.78 2.60 1.96 1.42 0.19 0.27 0.16 0.01 0.21 0.34 0.45 0.39 0.42 0.54 0.70 0.75 0.76 0.96 0.91 1.04 1.25 1.51 1.44 1.48 1.80 1.73 1.16 0.56 0.88 0.47 0.02 0.00 0.00 0.00 0.00 0.00 0.00 0.00 0.00 0.00 0.00 0.00 0.01 0.03 0.13 0.23 0.30 0.37 0.35 0.27 0.20 0.10 0.07 0.14 0.19 0.10 0.06 0.15 0.33 0.41

The mean density of states of polymorph F1 at 900 K, per eV and atom, every 0.2 eV from -8 eV, with each ordering's valence top or Fermi level at 0:
0.00 0.00 0.00 0.00 0.00 0.00 0.19 0.68 1.02 1.26 0.92 1.81 2.61 1.94 1.39 0.19 0.29 0.14 0.01 0.22 0.36 0.44 0.39 0.42 0.55 0.70 0.74 0.77 0.94 0.91 1.06 1.27 1.51 1.46 1.48 1.78 1.73 1.14 0.56 0.88 0.45 0.02 0.00 0.00 0.00 0.00 0.00 0.00 0.00 0.00 0.00 0.00 0.00 0.01 0.03 0.13 0.23 0.31 0.36 0.35 0.27 0.20 0.11 0.08 0.13 0.19 0.10 0.06 0.16 0.33 0.40

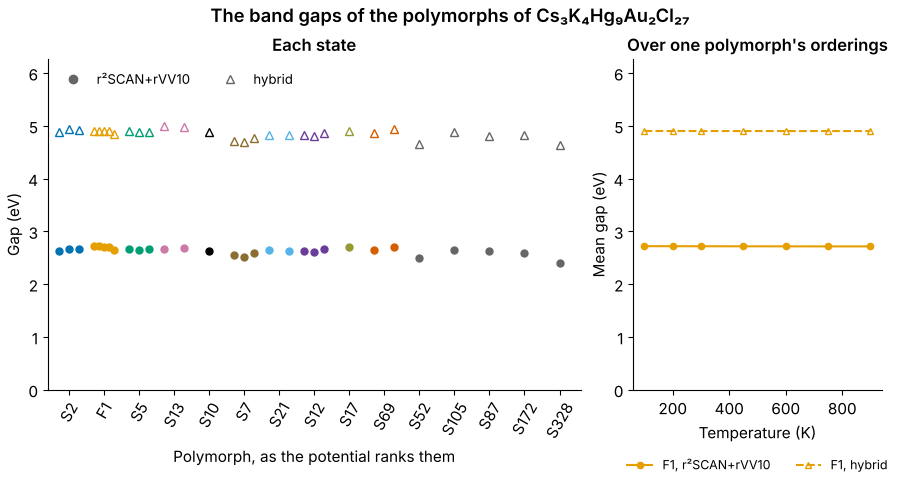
Left, the gaps of each polymorph's states that have DFT, with the hybrid's as triangles; in r²SCAN+rVV10 S2 has 2.63 to 2.67 eV. Right, each polymorph with shared sites averaged over its own static orderings alone, with their spread shaded. In r²SCAN+rVV10 F1 has 2.72 eV at 300 K and 2.71 at 900 K.

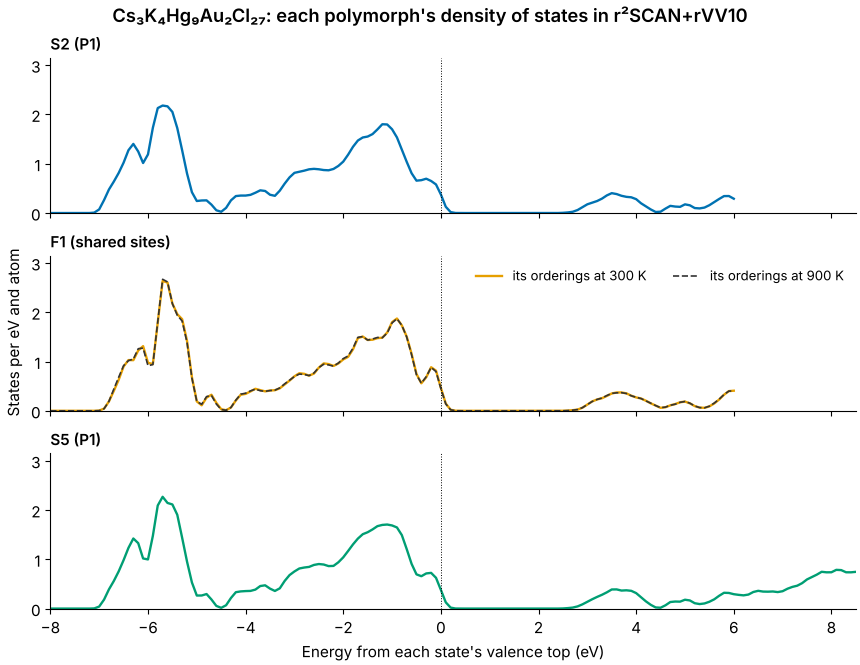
The density of states of S2, F1 and S5, the lowest 3 polymorphs in the potential at 300 K that have DFT. F1 is averaged over its own static orderings, as weighted at 300 and 900 K. Each state's valence top is put at 0, and each is smeared by 0.1 eV.
